# The vibrations of Na9CaCu9Hg6Pd2Br36

The nominal charges in Na9CaCu9Hg6Pd2Br36 are Na +1, Ca +2, Cu +1, Hg +2, Pd +2 and Br -1. These are the harmonic vibrations of its low states, in a learned interatomic potential.

## S1, at 0.0 meV/atom

Harmonic phonons, in a supercell of 63 atoms: the mean frequency is 3.23 THz and the highest 7.69 THz.
At the few wave vectors tested for instability, no mode lies below 0.3i THz.
The zero-point energy is 20.1 meV/atom. The vibrational free energy is -67.8 meV/atom at 300 K and -462.2 at 900 K, with entropies of 5.71 and 8.97 k per atom.

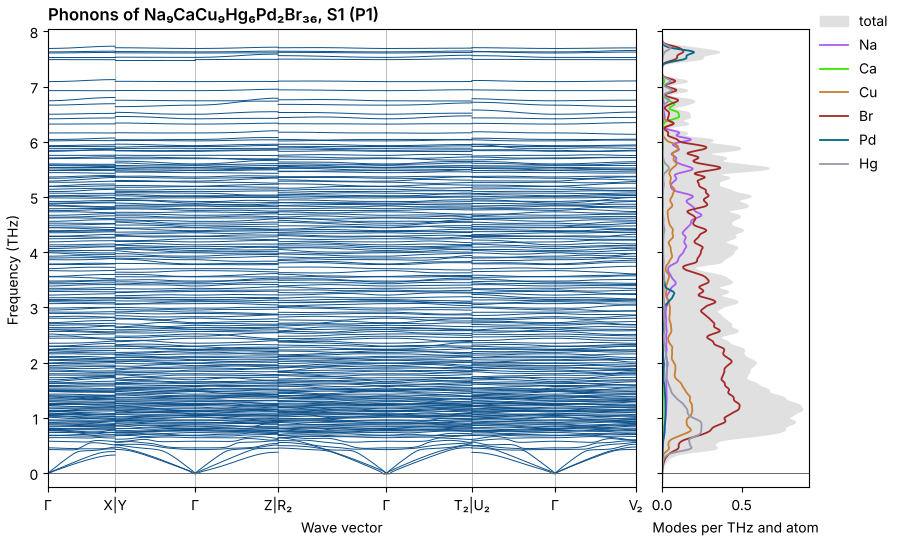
The phonon dispersion of S1, the lowest state, and its density of states by element, from finite displacements in a supercell of 504 atoms in the learned potential, with no splitting of longitudinal and transverse optical modes at Γ. No branch is imaginary. The top tenth of the frequency range, which ends near 7.7 THz, is 43% Br and 40% Pd by kinetic energy, and the lowest 15% of the modes are 43% Br, 34% Hg and 19% Cu.

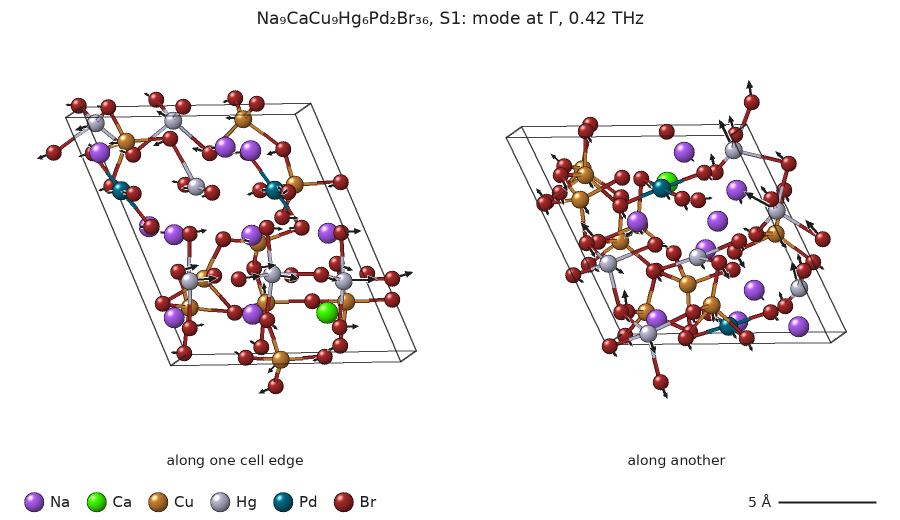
The lowest optical mode at Γ, in S1: 0.42 THz (14 cm⁻¹). By kinetic energy it is 63% Hg and 29% Br. The arrows give the atoms' displacements, much enlarged and seen along two edges of the cell. Those under 15% of the largest are left out.

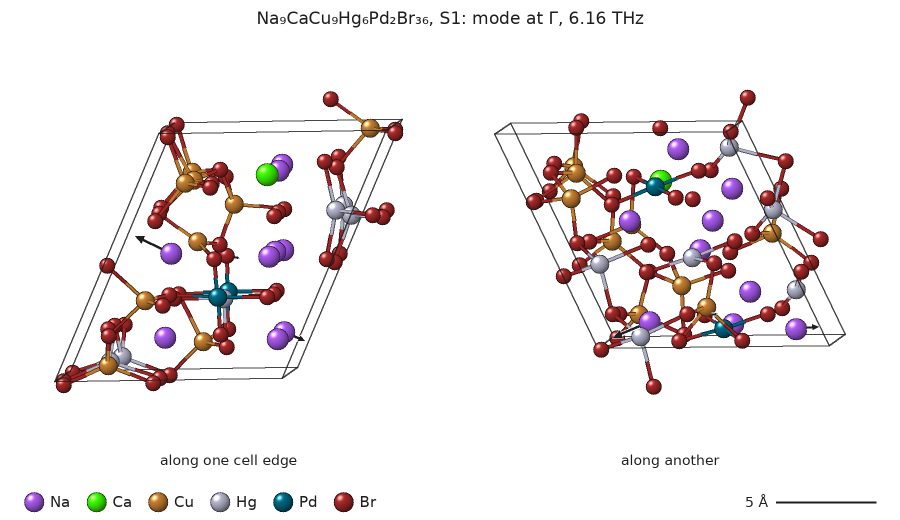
The mode at Γ in which Na carries most of the motion, in S1: 6.16 THz (205 cm⁻¹). By kinetic energy it is 69% Na and 25% Br. The arrows give the atoms' displacements, much enlarged and seen along two edges of the cell. Those under 15% of the largest are left out.

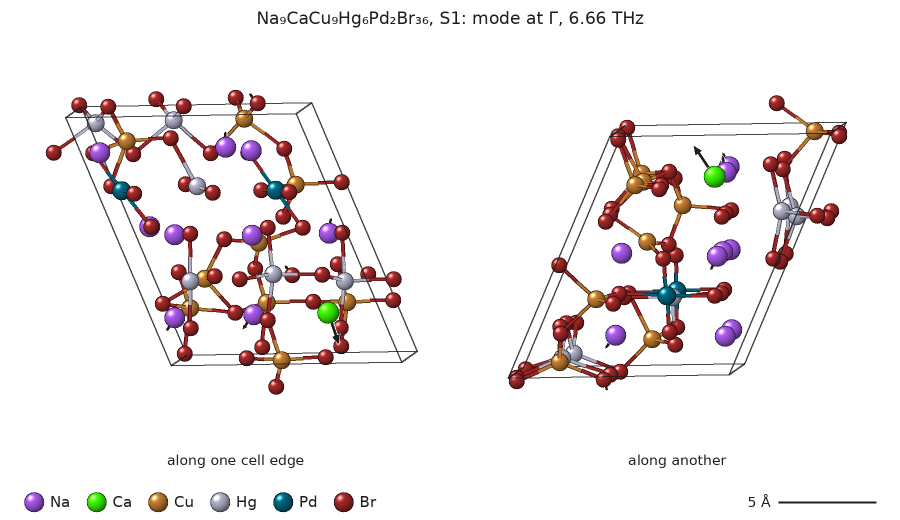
The mode at Γ in which Ca carries most of the motion, in S1: 6.66 THz (222 cm⁻¹). By kinetic energy it is 71% Ca, 17% Br and 11% Na. The arrows give the atoms' displacements, much enlarged and seen along two edges of the cell. Those under 15% of the largest are left out.

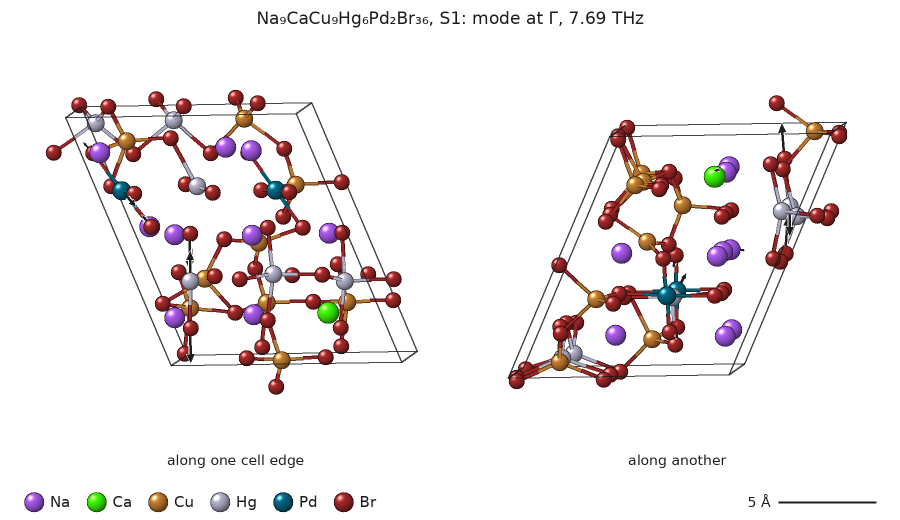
The highest mode at Γ, in S1: 7.69 THz (257 cm⁻¹). By kinetic energy it is 55% Br and 36% Hg. The arrows give the atoms' displacements, much enlarged and seen along two edges of the cell. Those under 15% of the largest are left out.

## S3, at +1.2 meV/atom

Harmonic phonons, in a supercell of 63 atoms: the mean frequency is 3.24 THz and the highest 7.95 THz.
At the few wave vectors tested for instability, no mode lies below 0.3i THz.
The zero-point energy is 20.1 meV/atom. The vibrational free energy is -67.6 meV/atom at 300 K and -461.6 at 900 K, with entropies of 5.71 and 8.96 k per atom.

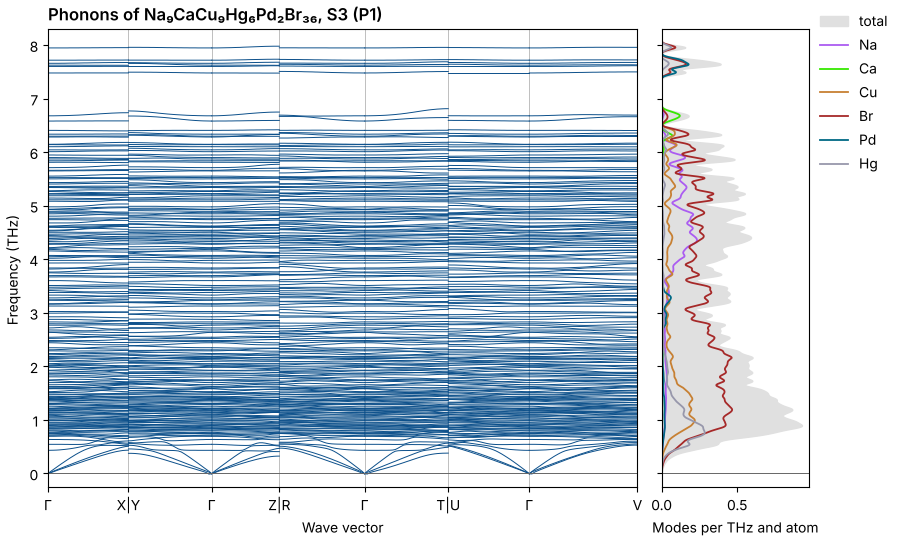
The phonon dispersion of S3, at +1.2 meV/atom, and its density of states by element, from finite displacements in a supercell of 504 atoms in the learned potential, with no splitting of longitudinal and transverse optical modes at Γ. No branch is imaginary. The top tenth of the frequency range, which ends near 8.0 THz, is 43% Br and 42% Pd by kinetic energy, and the lowest 15% of the modes are 44% Br, 33% Hg and 18% Cu.

## S5, at +1.6 meV/atom

Harmonic phonons, in a supercell of 63 atoms: the mean frequency is 3.23 THz and the highest 7.90 THz.
At the few wave vectors tested for instability, no mode lies below 0.3i THz.
The zero-point energy is 20.0 meV/atom. The vibrational free energy is -68.1 meV/atom at 300 K and -463.1 at 900 K, with entropies of 5.72 and 8.98 k per atom.

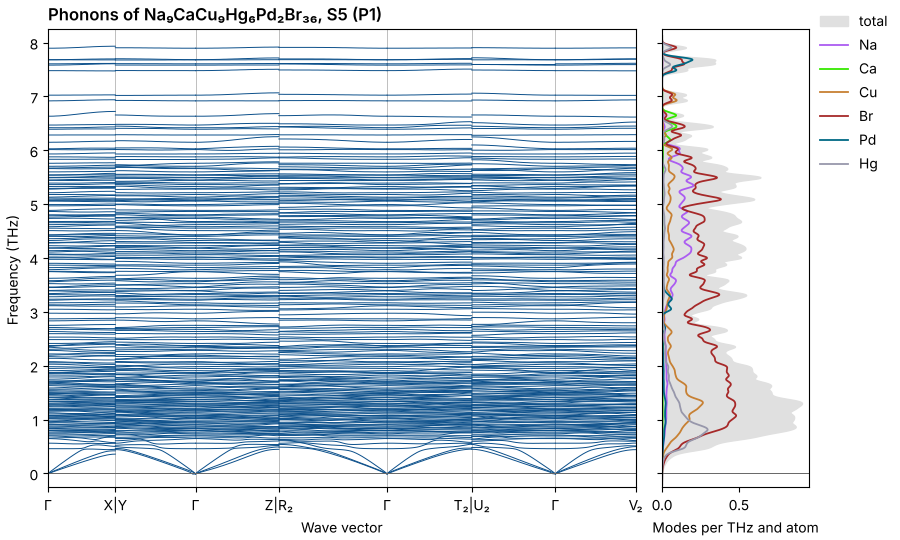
The phonon dispersion of S5, at +1.6 meV/atom, and its density of states by element, from finite displacements in a supercell of 504 atoms in the learned potential, with no splitting of longitudinal and transverse optical modes at Γ. No branch is imaginary. The top tenth of the frequency range, which ends near 7.9 THz, is 43% Br and 42% Pd by kinetic energy, and the lowest 15% of the modes are 46% Br, 32% Hg and 16% Cu.
